# The search for the structures of Mg5V4SeS12

The nominal charges in Mg5V4SeS12 are Mg +2, V +4, Se -2 and S -2. A search relaxed 35499 starts, in cells of up to 44 atoms, and found 4498 distinct states, numbered from the lowest. These energies come from a learned interatomic potential, not from DFT, and are for static structures at zero pressure. They are in meV per atom above the lowest state. A structure is given by its space group, its conventional cell in Å and degrees, and one atom of each site, with its Wyckoff position and fractional coordinates. Wave vectors and meshes refer to the primitive cell that was calculated, which isn't always the one printed. An atom's neighbours are those within 1.2 times the distance of its nearest, with each distance scaled by the two atoms' covalent radii, and any within the sum of those radii.

## The course of the search

Of the states, 91 lie within 5 meV/atom of the lowest, 421 within 10, 827 within 25, 1971 within 50 and 3278 within 100. After the first search, 3 more lineages each began from starts of their own, and then all were merged. Before the merger the first search ended at 0.0 meV/atom, and the others at +18.9, +21.0 and +38.2. No start reached the lowest state directly: it came from changing or reordering another, so a lower state may well exist. Within 50 meV/atom of it, starts reached 1969 states, 1330 of them only once and 177 twice. By the Chao1 estimate about 4965 more in that range were missed.

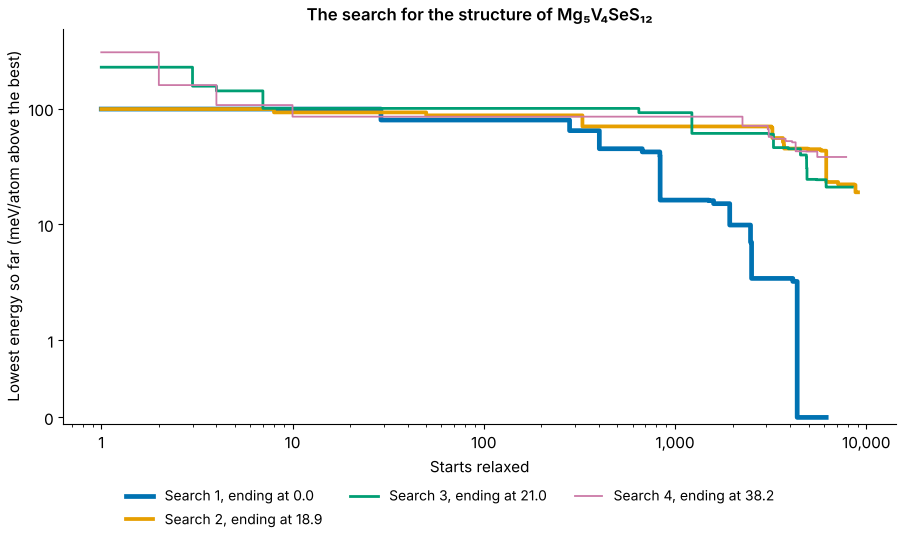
The lowest energy against the number of starts in 4 independent searches, which ended at 0.0, 18.9, 21.0 and 38.2 meV/atom above the lowest state. They were then merged, and 3,960 more starts, not shown, found nothing lower. The energy axis is linear up to 1 meV/atom and logarithmic above.

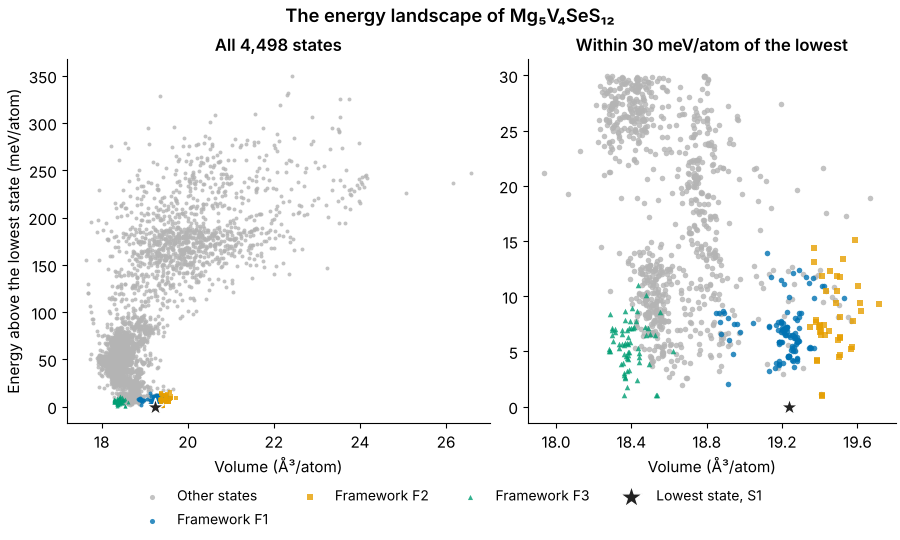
The energy and volume of the 4,498 states that the search relaxed fully, of which 1,069 lie within 30 meV/atom of the lowest. The lowest, S1, has space group P1 and 19.24 Å³/atom. Only the lower starts were followed to the end, so high states are under-counted. A framework's colour marks any state that loosely matches its geometry, in a cell of any size.

## The low-lying structures

S1, with 22 atoms in the cell that was calculated:
P1; a 6.634, b 6.648, c 11.478, α 98.6, β 97.1, γ 119.7
Mg 0.738 0.376 0.717
Mg 0.171 0.035 0.426
Mg 0.783 0.336 0.378
Mg 0.426 0.656 0.313
Mg 0.502 0.730 0.617
V 0.440 0.493 0.987
V 0.857 0.444 0.999
V 0.440 0.934 0.987
V 0.837 0.905 0.995
Se 0.920 0.122 0.681
S 0.274 0.153 0.086
S 0.786 0.683 0.139
S 0.789 0.174 0.132
S 0.496 0.704 0.839
S 0.012 0.225 0.889
S 0.011 0.724 0.877
S 0.383 0.257 0.273
S 0.549 0.402 0.537
S 0.796 0.001 0.426
S 0.276 0.667 0.111
S 0.487 0.205 0.860
S 0.185 0.687 0.455
Mg has 4 or 5 Se/S at 2.35–2.89 Å; V has 6 S at 2.29–2.51 Å; S–S contacts of 2.07 Å; Se–S contacts of 2.30 Å; V–V contacts of 2.68–2.73 Å.
Volume 19.24 Å³/atom. Energy 0.0 meV/atom.
By those neighbours, the Mg polyhedra share corners and edges with one another and form sheets; the V polyhedra share edges with one another and form sheets. All the bonds between cations and anions together form a three-dimensional network.

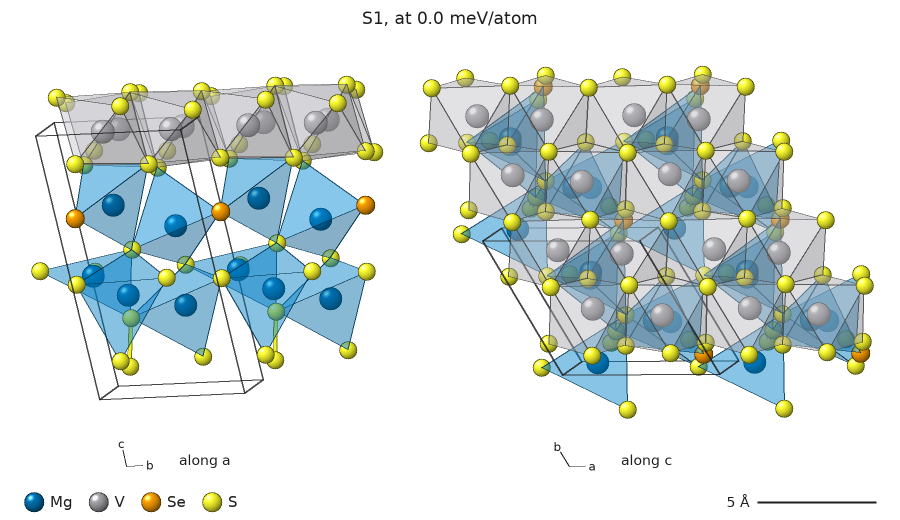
S1, at 0.0 meV/atom, seen along a (left) and along c (right), with its conventional cell outlined. Polyhedra are drawn round Mg and V.

S2, with 22 atoms in the cell that was calculated:
P1; a 6.671, b 6.681, c 11.336, α 81.8, β 76.6, γ 60.4
Mg 0.964 0.672 0.727
Mg 0.767 0.851 0.396
Mg 0.485 0.501 0.327
Mg 0.080 0.174 0.416
Mg 0.593 0.258 0.617
V 0.466 0.072 0.007
V 0.914 0.608 0.012
V 0.432 0.509 0.999
V 0.869 0.065 0.001
Se 0.208 0.238 0.701
S 0.219 0.885 0.098
S 0.698 0.896 0.154
S 0.714 0.390 0.123
S 0.642 0.234 0.852
S 0.123 0.241 0.905
S 0.140 0.747 0.874
S 0.139 0.867 0.286
S 0.952 0.909 0.552
S 0.407 0.209 0.437
S 0.208 0.381 0.139
S 0.626 0.739 0.886
S 0.705 0.520 0.465
Mg has 4 or 5 Se/S at 2.35–2.83 Å; V has 6 S at 2.29–2.51 Å; S–S contacts of 2.07 Å; Se–S contacts of 2.25 Å; V–V contacts of 2.65–2.80 Å.
Volume 19.41 Å³/atom. Energy +1.0 meV/atom.
By those neighbours, the Mg polyhedra share corners and edges with one another and form sheets; the V polyhedra share edges with one another and form sheets. All the bonds between cations and anions together form a three-dimensional network.

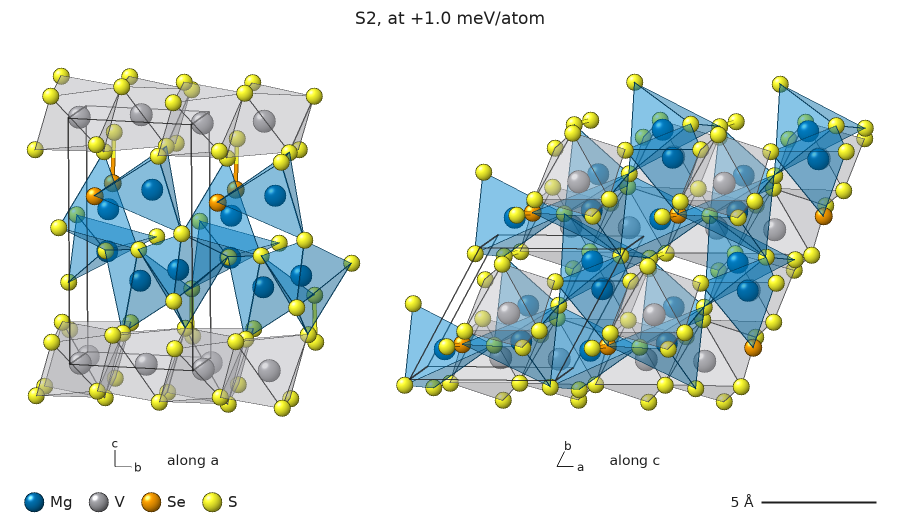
S2, at +1.0 meV/atom, seen along a (left) and along c (right), with its conventional cell outlined. Polyhedra are drawn round Mg and V.

S3, with 44 atoms in the cell that was calculated:
P1; a 6.641, b 6.644, c 21.533, α 83.4, β 82.0, γ 60.2
Mg 0.180 0.684 0.766
Mg 0.530 0.100 0.687
Mg 0.943 0.307 0.647
Mg 0.480 0.023 0.858
Mg 0.876 0.275 0.821
Mg 0.878 0.714 0.319
Mg 0.181 0.090 0.217
Mg 0.466 0.480 0.156
Mg 0.858 0.793 0.165
Mg 0.512 0.349 0.311
V 0.467 0.039 0.018
V 0.042 0.445 0.014
V 0.555 0.465 0.011
V 0.594 0.896 0.495
V 0.040 0.908 0.495
V 0.638 0.304 0.492
V 0.082 0.313 0.488
V 0.027 0.048 0.018
Se 0.557 0.694 0.700
Se 0.472 0.737 0.337
S 0.228 0.007 0.562
S 0.729 0.015 0.571
S 0.733 0.513 0.554
S 0.373 0.842 0.952
S 0.872 0.849 0.965
S 0.893 0.340 0.939
S 0.239 0.506 0.544
S 0.888 0.905 0.867
S 0.232 0.294 0.782
S 0.873 0.063 0.729
S 0.210 0.461 0.642
S 0.378 0.342 0.943
S 0.667 0.143 0.085
S 0.156 0.160 0.095
S 0.169 0.657 0.075
S 0.947 0.697 0.430
S 0.439 0.703 0.444
S 0.446 0.209 0.422
S 0.835 0.051 0.248
S 0.532 0.663 0.807
S 0.541 0.727 0.213
S 0.672 0.654 0.071
S 0.945 0.196 0.414
S 0.188 0.432 0.245
Mg has 4 or 5 Se/S at 2.40–2.89 Å (uncounted ones from 2.96); V has 6 S at 2.31–2.53 Å; S–S contacts of 2.08–2.09 Å; Se–S contacts of 2.27–2.28 Å; V–V contacts of 2.66–2.89 Å.
Volume 18.53 Å³/atom. Energy +1.0 meV/atom.
By those neighbours, the Mg polyhedra share corners and edges with one another and form sheets; the V polyhedra share edges with one another and form sheets. All the bonds between cations and anions together form a three-dimensional network.

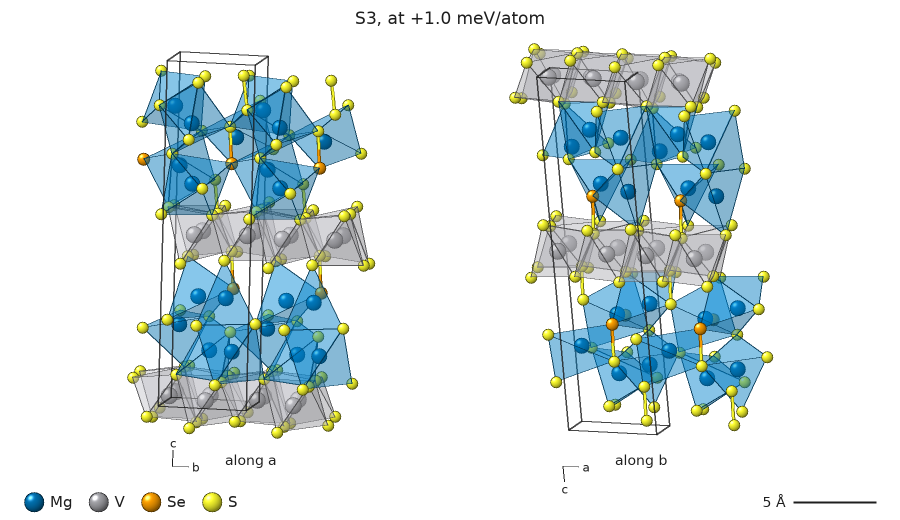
S3, at +1.0 meV/atom, seen along a (left) and along b (right), with its conventional cell outlined. Polyhedra are drawn round Mg and V.

S4, with 44 atoms in the cell that was calculated:
P1; a 6.642, b 6.643, c 21.543, α 81.9, β 83.4, γ 60.2
Mg 0.333 0.799 0.260
Mg 0.924 0.466 0.312
Mg 0.678 0.077 0.351
Mg 0.964 0.517 0.140
Mg 0.748 0.105 0.178
Mg 0.282 0.122 0.679
Mg 0.907 0.820 0.782
Mg 0.516 0.537 0.844
Mg 0.203 0.143 0.834
Mg 0.647 0.490 0.689
V 0.959 0.535 0.981
V 0.551 0.963 0.985
V 0.532 0.445 0.989
V 0.099 0.410 0.504
V 0.087 0.960 0.505
V 0.692 0.363 0.508
V 0.684 0.918 0.511
V 0.950 0.975 0.981
Se 0.259 0.529 0.662
Se 0.345 0.473 0.193
S 0.988 0.775 0.437
S 0.983 0.272 0.429
S 0.482 0.269 0.446
S 0.154 0.629 0.047
S 0.147 0.131 0.034
S 0.659 0.108 0.060
S 0.490 0.762 0.455
S 0.108 0.106 0.132
S 0.712 0.762 0.220
S 0.944 0.126 0.272
S 0.552 0.785 0.358
S 0.653 0.626 0.055
S 0.314 0.432 0.299
S 0.854 0.336 0.914
S 0.837 0.847 0.904
S 0.340 0.833 0.924
S 0.298 0.054 0.569
S 0.293 0.562 0.555
S 0.786 0.555 0.577
S 0.946 0.165 0.751
S 0.270 0.460 0.787
S 0.343 0.332 0.928
S 0.799 0.055 0.585
S 0.565 0.813 0.754
Mg has 4 or 5 Se/S at 2.41–2.89 Å (uncounted ones from 2.98); V has 6 S at 2.31–2.53 Å; S–S contacts of 2.08 Å; Se–S contacts of 2.27–2.29 Å; V–V contacts of 2.66–2.89 Å.
Volume 18.54 Å³/atom. Energy +1.0 meV/atom.
By those neighbours, the Mg polyhedra share corners and edges with one another and form sheets; the V polyhedra share edges with one another and form sheets. All the bonds between cations and anions together form a three-dimensional network.

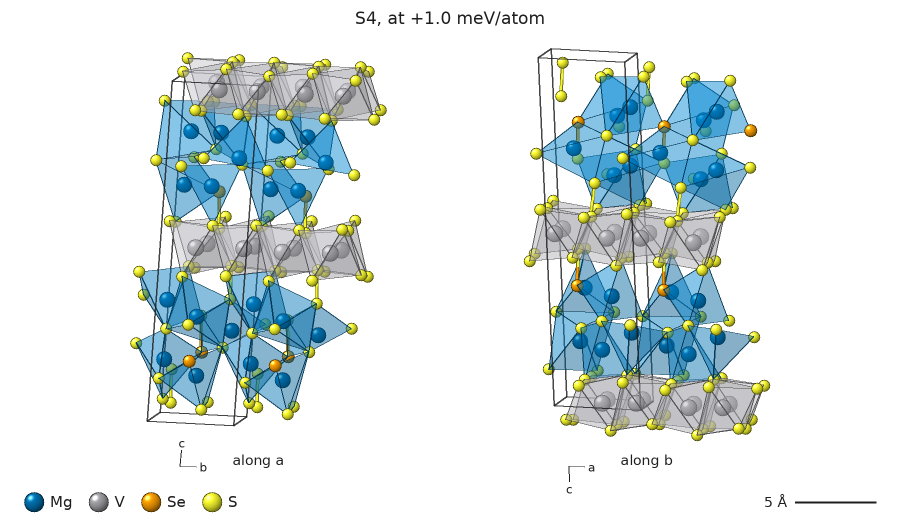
S4, at +1.0 meV/atom, seen along a (left) and along b (right), with its conventional cell outlined. Polyhedra are drawn round Mg and V.

S5, with 44 atoms in the cell that was calculated:
P1; a 6.628, b 6.635, c 21.364, α 83.0, β 83.2, γ 60.3
Mg 0.478 0.173 0.185
Mg 0.791 0.565 0.248
Mg 0.041 0.940 0.325
Mg 0.429 0.154 0.360
Mg 0.091 0.978 0.148
Mg 0.985 0.814 0.698
Mg 0.294 0.171 0.757
Mg 0.575 0.546 0.846
Mg 0.921 0.836 0.843
Mg 0.662 0.499 0.692
V 0.074 0.446 0.991
V 0.486 0.050 0.989
V 0.540 0.471 0.993
V 0.305 0.653 0.515
V 0.347 0.049 0.520
V 0.753 0.658 0.515
V 0.792 0.058 0.522
V 0.052 0.048 0.987
Se 0.419 0.551 0.310
Se 0.440 0.573 0.197
S 0.484 0.290 0.457
S 0.489 0.799 0.439
S 0.984 0.788 0.447
S 0.859 0.315 0.062
S 0.856 0.827 0.041
S 0.357 0.817 0.053
S 0.012 0.283 0.368
S 0.823 0.832 0.139
S 0.116 0.185 0.228
S 0.974 0.280 0.466
S 0.348 0.311 0.066
S 0.724 0.934 0.280
S 0.217 0.687 0.927
S 0.232 0.191 0.911
S 0.728 0.178 0.921
S 0.112 0.927 0.588
S 0.126 0.426 0.565
S 0.616 0.422 0.581
S 0.311 0.791 0.758
S 0.068 0.435 0.662
S 0.930 0.522 0.788
S 0.712 0.691 0.933
S 0.612 0.906 0.597
S 0.675 0.146 0.756
Mg has 4 to 6 Se/S at 2.40–2.93 Å; V has 6 S at 2.29–2.53 Å; S–S contacts of 2.06–2.09 Å; V–V contacts of 2.65–2.89 Å; Se–Se contacts of 2.39 Å.
Volume 18.36 Å³/atom. Energy +1.1 meV/atom.
By those neighbours, the Mg polyhedra share corners, edges and faces with one another and form sheets; the V polyhedra share edges with one another and form sheets. All the bonds between cations and anions together form a three-dimensional network.

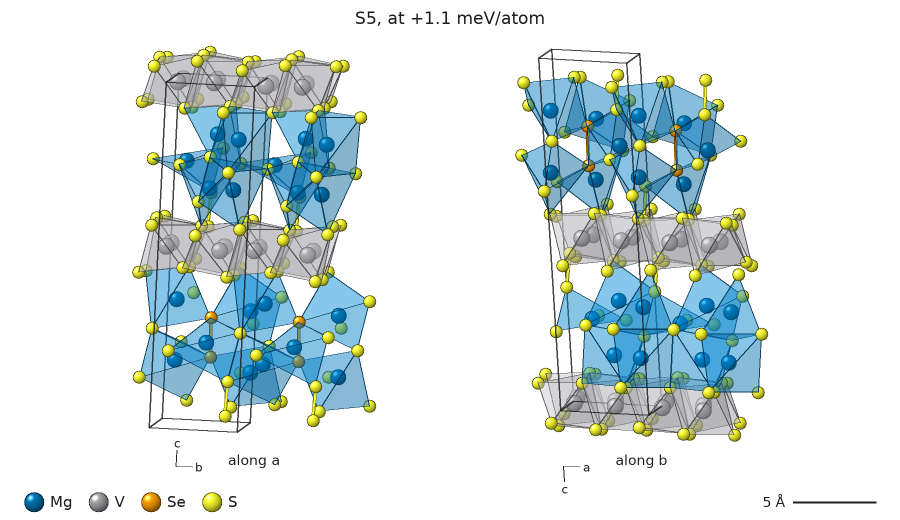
S5, at +1.1 meV/atom, seen along a (left) and along b (right), with its conventional cell outlined. Polyhedra are drawn round Mg and V.

S6, with 44 atoms in the cell that was calculated:
P1; a 6.674, b 6.684, c 22.056, α 90.9, β 92.3, γ 119.6
Mg 0.646 0.666 0.638
Mg 0.044 0.850 0.795
Mg 0.364 0.497 0.835
Mg 0.727 0.179 0.806
Mg 0.063 0.256 0.686
Mg 0.178 0.661 0.137
Mg 0.532 0.843 0.302
Mg 0.847 0.495 0.337
Mg 0.209 0.166 0.293
Mg 0.601 0.248 0.192
V 0.547 0.057 0.997
V 0.099 0.592 0.994
V 0.053 0.507 0.501
V 0.147 0.052 0.000
V 0.016 0.071 0.497
V 0.564 0.602 0.495
V 0.584 0.493 0.000
V 0.613 0.063 0.500
Se 0.420 0.235 0.653
Se 0.948 0.228 0.150
S 0.751 0.868 0.952
S 0.247 0.882 0.923
S 0.245 0.374 0.938
S 0.911 0.234 0.574
S 0.405 0.239 0.549
S 0.403 0.745 0.564
S 0.736 0.854 0.858
S 0.768 0.907 0.726
S 0.391 0.202 0.781
S 0.744 0.362 0.930
S 0.911 0.738 0.557
S 0.069 0.511 0.770
S 0.219 0.882 0.452
S 0.714 0.891 0.424
S 0.712 0.385 0.439
S 0.444 0.222 0.075
S 0.938 0.228 0.048
S 0.935 0.733 0.063
S 0.212 0.861 0.358
S 0.274 0.900 0.225
S 0.872 0.200 0.282
S 0.211 0.376 0.431
S 0.444 0.726 0.057
S 0.561 0.511 0.268
Mg has 4 or 5 Se/S at 2.35–2.84 Å; V has 6 S at 2.29–2.52 Å; S–S contacts of 2.07 Å; Se–S contacts of 2.25–2.29 Å; V–V contacts of 2.65–2.80 Å.
Volume 19.41 Å³/atom. Energy +1.1 meV/atom.
By those neighbours, the Mg polyhedra share corners and edges with one another and form sheets; the V polyhedra share edges with one another and form sheets. All the bonds between cations and anions together form a three-dimensional network.

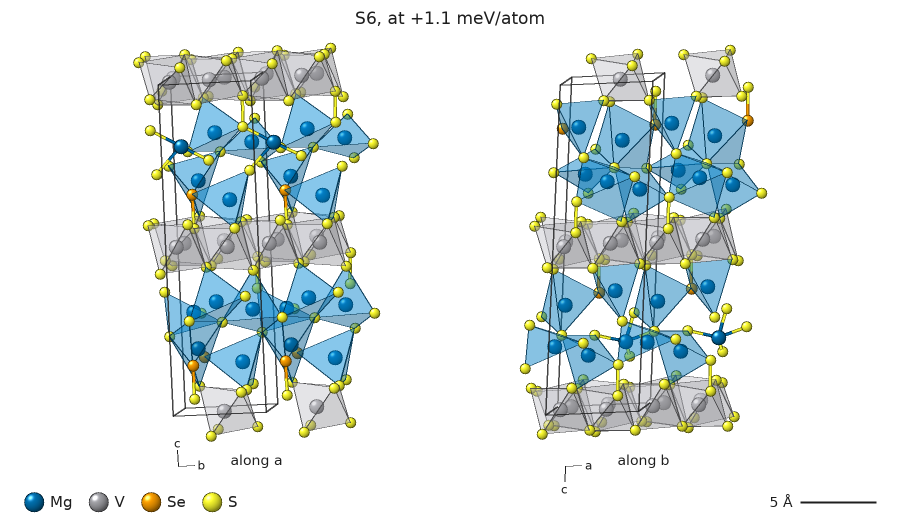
S6, at +1.1 meV/atom, seen along a (left) and along b (right), with its conventional cell outlined. Polyhedra are drawn round Mg and V where four to nine neighbours enclose it.

S7, with 22 atoms in the cell that was calculated:
P1; a 6.678, b 6.685, c 11.505, α 79.5, β 73.2, γ 60.4
Mg 0.982 0.674 0.719
Mg 0.740 0.863 0.411
Mg 0.462 0.513 0.327
Mg 0.074 0.194 0.375
Mg 0.616 0.266 0.626
V 0.454 0.074 0.999
V 0.900 0.603 0.005
V 0.423 0.508 0.993
V 0.859 0.068 0.994
Se 0.221 0.243 0.687
S 0.201 0.882 0.090
S 0.673 0.894 0.146
S 0.691 0.386 0.119
S 0.645 0.240 0.846
S 0.123 0.243 0.895
S 0.140 0.748 0.868
S 0.114 0.866 0.278
S 0.948 0.918 0.542
S 0.377 0.214 0.432
S 0.184 0.375 0.134
S 0.626 0.742 0.878
S 0.691 0.522 0.454
Mg has 4 Se/S at 2.35–2.67 Å; V has 6 S at 2.31–2.51 Å; S–S contacts of 2.07 Å; Se–S contacts of 2.30 Å; V–V contacts of 2.67–2.80 Å.
Volume 19.41 Å³/atom. Energy +1.2 meV/atom.
By those neighbours, the Mg polyhedra share corners and edges with one another and form sheets; the V polyhedra share edges with one another and form sheets. All the bonds between cations and anions together form a three-dimensional network.

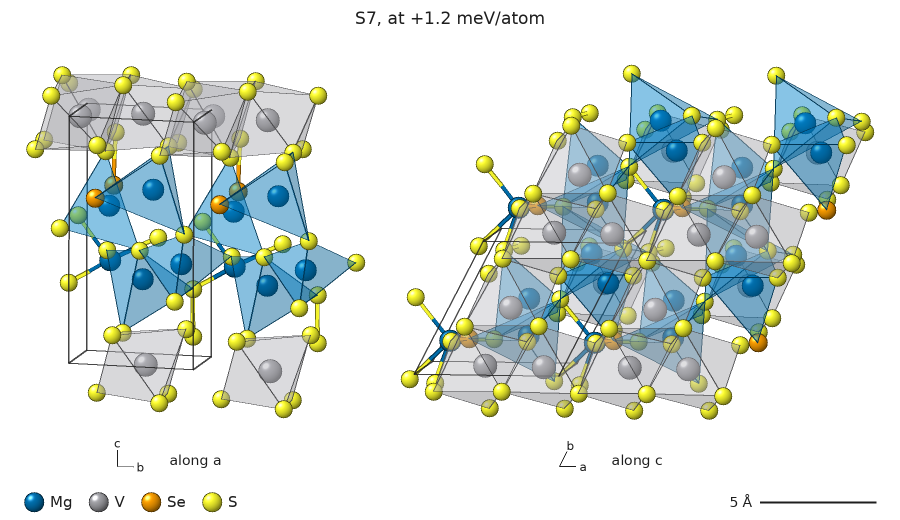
S7, at +1.2 meV/atom, seen along a (left) and along c (right), with its conventional cell outlined. Polyhedra are drawn round Mg and V where four to nine neighbours enclose it.

S8, with 44 atoms in the cell that was calculated:
P1; a 6.641, b 6.644, c 21.366, α 81.9, β 84.0, γ 60.1
Mg 0.183 0.683 0.766
Mg 0.515 0.114 0.685
Mg 0.927 0.319 0.645
Mg 0.503 0.005 0.856
Mg 0.889 0.264 0.821
Mg 0.806 0.737 0.309
Mg 0.195 0.046 0.241
Mg 0.546 0.408 0.163
Mg 0.900 0.712 0.159
Mg 0.535 0.386 0.315
V 0.520 0.993 0.019
V 0.102 0.397 0.014
V 0.598 0.423 0.012
V 0.557 0.934 0.492
V 0.980 0.955 0.490
V 0.581 0.352 0.489
V 0.011 0.377 0.484
V 0.084 0.000 0.018
Se 0.546 0.703 0.699
Se 0.183 0.431 0.250
S 0.186 0.046 0.556
S 0.691 0.048 0.568
S 0.684 0.550 0.553
S 0.415 0.808 0.952
S 0.917 0.811 0.965
S 0.928 0.309 0.940
S 0.190 0.544 0.541
S 0.912 0.884 0.867
S 0.236 0.291 0.780
S 0.866 0.068 0.728
S 0.183 0.484 0.639
S 0.418 0.308 0.942
S 0.734 0.086 0.085
S 0.225 0.100 0.095
S 0.237 0.599 0.076
S 0.880 0.760 0.422
S 0.373 0.764 0.442
S 0.378 0.265 0.421
S 0.814 0.078 0.247
S 0.417 0.780 0.344
S 0.542 0.655 0.806
S 0.565 0.704 0.218
S 0.740 0.592 0.074
S 0.869 0.260 0.409
Mg has 4 to 6 Se/S at 2.40–2.88 Å; V has 6 S at 2.30–2.52 Å; S–S contacts of 2.07–2.08 Å; Se–S contacts of 2.27 Å; V–V contacts of 2.64–2.89 Å.
Volume 18.38 Å³/atom. Energy +1.8 meV/atom.
By those neighbours, the Mg polyhedra share corners, edges and faces with one another and form sheets; the V polyhedra share edges with one another and form sheets. All the bonds between cations and anions together form a three-dimensional network.

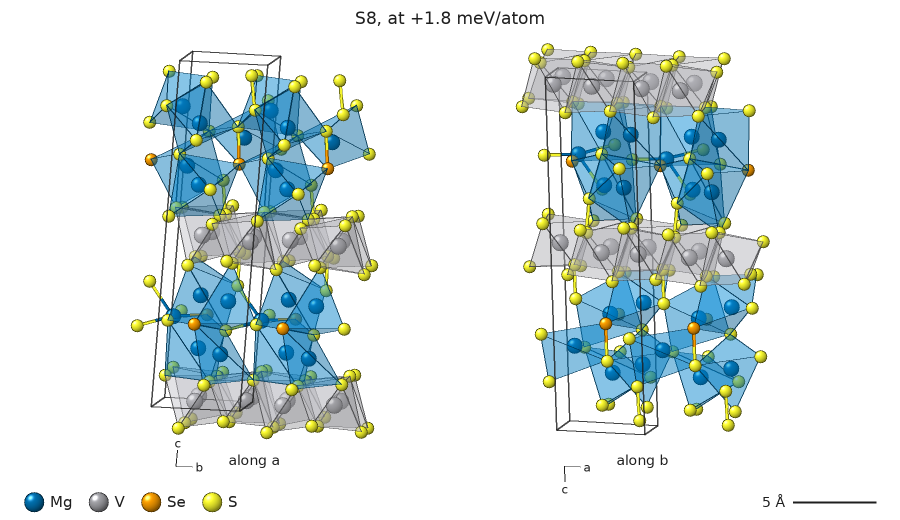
S8, at +1.8 meV/atom, seen along a (left) and along b (right), with its conventional cell outlined. Polyhedra are drawn round Mg and V where four to nine neighbours enclose it.

S9, with 44 atoms in the cell that was calculated:
P1; a 6.653, b 6.675, c 21.269, α 87.9, β 87.2, γ 60.5
Mg 0.654 0.849 0.811
Mg 0.477 0.447 0.743
Mg 0.293 0.044 0.679
Mg 0.898 0.795 0.636
Mg 0.044 0.107 0.850
Mg 0.754 0.107 0.291
Mg 0.427 0.758 0.257
Mg 0.967 0.583 0.154
Mg 0.563 0.262 0.146
Mg 0.113 0.423 0.314
V 0.426 0.628 0.003
V 0.437 0.023 0.009
V 0.907 0.610 0.003
V 0.525 0.262 0.485
V 0.978 0.861 0.478
V 0.069 0.268 0.485
V 0.511 0.871 0.481
V 0.995 0.031 0.008
Se 0.901 0.425 0.696
Se 0.046 0.470 0.791
S 0.343 0.650 0.536
S 0.841 0.147 0.552
S 0.350 0.137 0.560
S 0.120 0.746 0.935
S 0.617 0.237 0.953
S 0.123 0.248 0.944
S 0.306 0.690 0.634
S 0.640 0.202 0.855
S 0.315 0.831 0.779
S 0.634 0.061 0.710
S 0.846 0.643 0.541
S 0.610 0.752 0.930
S 0.767 0.398 0.060
S 0.271 0.891 0.084
S 0.760 0.912 0.077
S 0.689 0.995 0.405
S 0.197 0.488 0.421
S 0.695 0.483 0.435
S 0.067 0.750 0.246
S 0.719 0.467 0.337
S 0.750 0.419 0.207
S 0.262 0.405 0.066
S 0.202 0.983 0.411
S 0.413 0.129 0.243
Mg has 4 to 6 Se/S at 2.36–2.92 Å; V has 6 S at 2.29–2.56 Å; S–S contacts of 2.08–2.10 Å; V–V contacts of 2.66–2.88 Å; Se–Se contacts of 2.38 Å.
Volume 18.67 Å³/atom. Energy +2.0 meV/atom.
By those neighbours, the Mg polyhedra share corners and edges with one another and form sheets; the V polyhedra share edges with one another and form sheets. All the bonds between cations and anions together form a three-dimensional network.

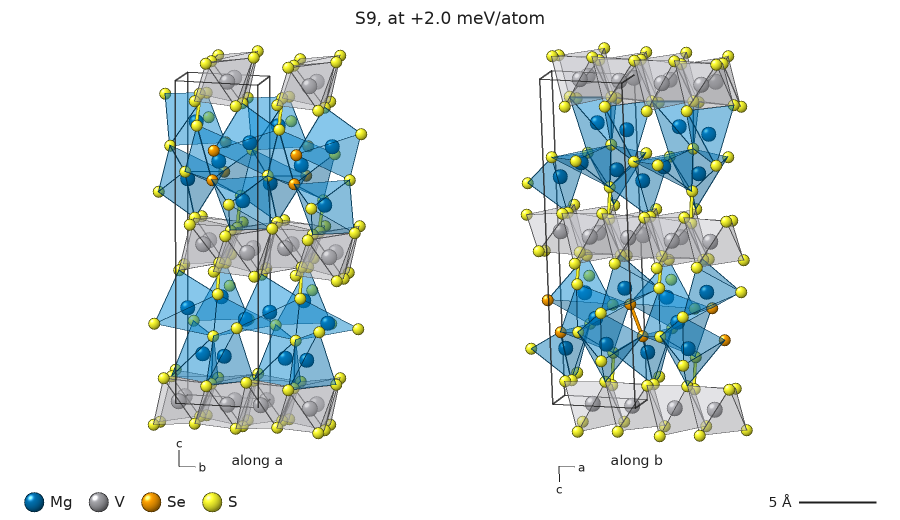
S9, at +2.0 meV/atom, seen along a (left) and along b (right), with its conventional cell outlined. Polyhedra are drawn round Mg and V.

S10, with 44 atoms in the cell that was calculated:
P1; a 6.629, b 6.641, c 21.854, α 94.4, β 90.1, γ 119.7
Mg 0.518 0.862 0.142
Mg 0.327 0.456 0.287
Mg 0.655 0.101 0.314
Mg 0.013 0.784 0.348
Mg 0.929 0.689 0.194
Mg 0.148 0.561 0.667
Mg 0.823 0.901 0.756
Mg 0.129 0.537 0.818
Mg 0.481 0.244 0.844
Mg 0.494 0.264 0.697
V 0.478 0.394 0.004
V 0.429 0.802 0.998
V 0.922 0.395 0.004
V 0.883 0.787 0.000
V 0.024 0.002 0.512
V 0.976 0.402 0.506
V 0.480 0.001 0.511
V 0.430 0.389 0.507
Se 0.279 0.062 0.158
Se 0.431 0.899 0.757
S 0.632 0.768 0.461
S 0.131 0.248 0.434
S 0.634 0.263 0.439
S 0.775 0.544 0.080
S 0.268 0.025 0.053
S 0.777 0.036 0.060
S 0.633 0.763 0.366
S 0.633 0.772 0.233
S 0.289 0.080 0.289
S 0.134 0.757 0.451
S 0.266 0.521 0.069
S 0.962 0.456 0.275
S 0.081 0.165 0.953
S 0.581 0.642 0.927
S 0.084 0.660 0.932
S 0.324 0.142 0.585
S 0.816 0.629 0.559
S 0.324 0.639 0.568
S 0.083 0.172 0.858
S 0.815 0.623 0.654
S 0.141 0.270 0.727
S 0.772 0.531 0.785
S 0.586 0.153 0.941
S 0.821 0.135 0.578
Mg has 4 or 5 Se/S at 2.35–2.88 Å; V has 6 S at 2.29–2.53 Å; S–S contacts of 2.07–2.08 Å; Se–S contacts of 2.29 Å; V–V contacts of 2.66–2.90 Å.
Volume 18.91 Å³/atom. Energy +2.1 meV/atom.
By those neighbours, the Mg polyhedra share corners and edges with one another and form sheets; the V polyhedra share edges with one another and form sheets. All the bonds between cations and anions together form a three-dimensional network.

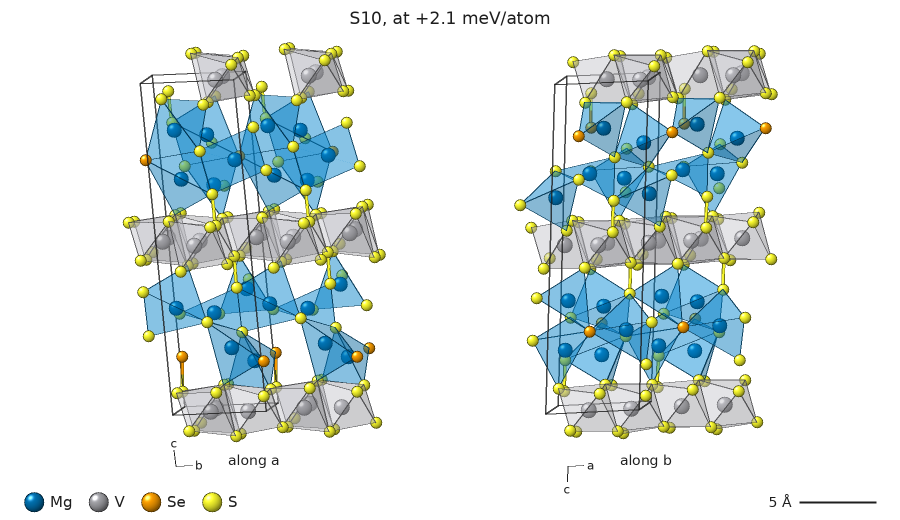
S10, at +2.1 meV/atom, seen along a (left) and along b (right), with its conventional cell outlined. Polyhedra are drawn round Mg and V.

S11, with 44 atoms in the cell that was calculated:
P1; a 6.631, b 6.637, c 21.476, α 81.5, β 83.8, γ 60.3
Mg 0.822 0.507 0.818
Mg 0.432 0.209 0.763
Mg 0.049 0.970 0.679
Mg 0.835 0.587 0.646
Mg 0.062 0.865 0.851
Mg 0.127 0.036 0.301
Mg 0.815 0.716 0.220
Mg 0.520 0.396 0.164
Mg 0.210 0.998 0.150
Mg 0.453 0.403 0.320
V 0.588 0.890 0.010
V 0.985 0.463 0.013
V 0.568 0.384 0.007
V 0.320 0.738 0.491
V 0.918 0.691 0.486
V 0.312 0.283 0.490
V 0.916 0.246 0.484
V 0.986 0.898 0.015
Se 0.442 0.587 0.696
Se 0.523 0.974 0.333
S 0.689 0.543 0.549
S 0.181 0.538 0.566
S 0.190 0.046 0.559
S 0.719 0.095 0.936
S 0.201 0.103 0.961
S 0.210 0.599 0.948
S 0.698 0.055 0.538
S 0.177 0.155 0.863
S 0.817 0.872 0.776
S 0.065 0.277 0.725
S 0.702 0.005 0.636
S 0.710 0.610 0.938
S 0.363 0.711 0.072
S 0.848 0.712 0.091
S 0.862 0.208 0.082
S 0.034 0.938 0.417
S 0.537 0.923 0.439
S 0.543 0.434 0.426
S 0.175 0.712 0.240
S 0.439 0.548 0.802
S 0.448 0.077 0.209
S 0.350 0.226 0.066
S 0.056 0.440 0.408
S 0.790 0.361 0.247
Mg has 4 or 5 Se/S at 2.40–2.84 Å; V has 6 S at 2.30–2.53 Å; S–S contacts of 2.07–2.08 Å; Se–S contacts of 2.26–2.27 Å; V–V contacts of 2.67–2.90 Å.
Volume 18.43 Å³/atom. Energy +2.4 meV/atom.
By those neighbours, the Mg polyhedra share corners and edges with one another and form sheets; the V polyhedra share edges with one another and form sheets. All the bonds between cations and anions together form a three-dimensional network.

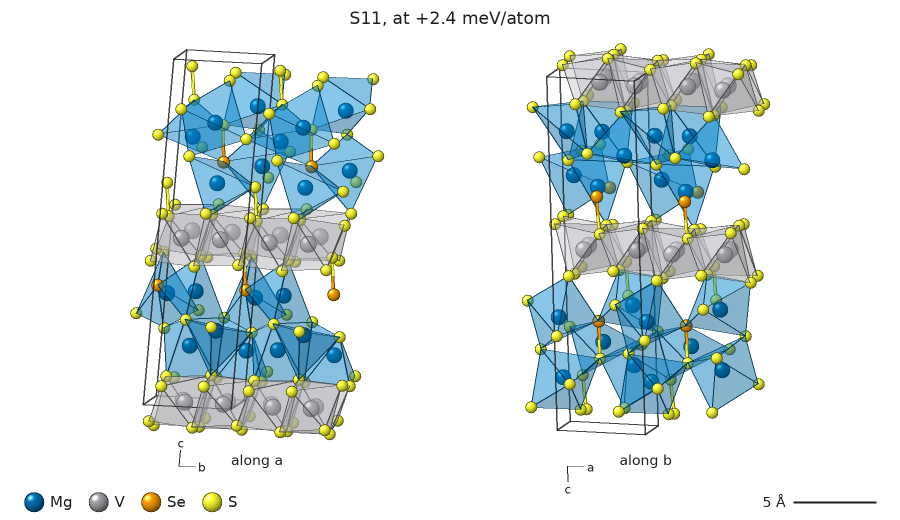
S11, at +2.4 meV/atom, seen along a (left) and along b (right), with its conventional cell outlined. Polyhedra are drawn round Mg and V.

S12, with 44 atoms in the cell that was calculated:
P1; a 6.657, b 6.669, c 21.353, α 88.8, β 88.6, γ 60.3
Mg 0.158 0.361 0.181
Mg 0.553 0.442 0.273
Mg 0.943 0.708 0.316
Mg 0.202 0.099 0.356
Mg 0.931 0.962 0.146
Mg 0.890 0.286 0.703
Mg 0.182 0.649 0.787
Mg 0.460 0.016 0.841
Mg 0.767 0.417 0.852
Mg 0.550 0.907 0.683
V 0.400 0.564 0.991
V 0.001 0.556 0.987
V 0.418 0.081 0.994
V 0.730 0.482 0.509
V 0.128 0.037 0.516
V 0.721 0.946 0.508
V 0.124 0.497 0.513
V 0.996 0.995 0.987
Se 0.510 0.315 0.666
Se 0.549 0.981 0.201
S 0.340 0.663 0.460
S 0.846 0.164 0.441
S 0.854 0.653 0.435
S 0.280 0.875 0.061
S 0.791 0.376 0.041
S 0.781 0.875 0.052
S 0.299 0.694 0.363
S 0.809 0.373 0.138
S 0.188 0.686 0.222
S 0.941 0.362 0.281
S 0.349 0.158 0.453
S 0.273 0.391 0.064
S 0.568 0.070 0.301
S 0.630 0.213 0.934
S 0.134 0.713 0.910
S 0.117 0.224 0.919
S 0.998 0.329 0.590
S 0.504 0.820 0.573
S 0.509 0.318 0.560
S 0.223 0.978 0.755
S 0.550 0.293 0.791
S 0.618 0.726 0.930
S 0.008 0.816 0.581
S 0.835 0.633 0.761
Mg has 4 or 5 Se/S at 2.37–2.90 Å (uncounted ones from 2.94); V has 6 S at 2.29–2.54 Å; S–S contacts of 2.09 Å; Se–S contacts of 2.26 Å; V–V contacts of 2.67–2.86 Å.
Volume 18.70 Å³/atom. Energy +2.6 meV/atom.
By those neighbours, the Mg polyhedra share corners and edges with one another and form sheets; the V polyhedra share edges with one another and form sheets. All the bonds between cations and anions together form a three-dimensional network.

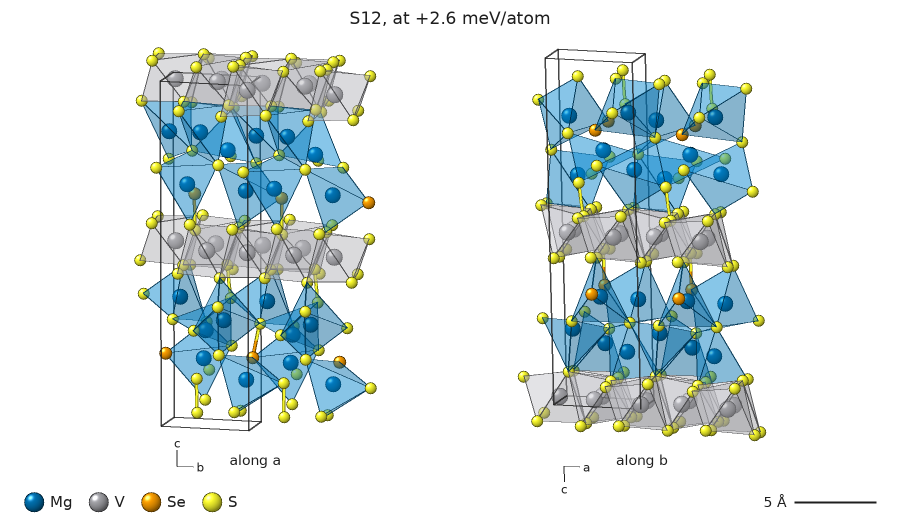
S12, at +2.6 meV/atom, seen along a (left) and along b (right), with its conventional cell outlined. Polyhedra are drawn round Mg and V.

S13, with 44 atoms in the cell that was calculated:
P1; a 6.621, b 6.627, c 21.413, α 83.0, β 83.2, γ 60.3
Mg 0.474 0.188 0.185
Mg 0.780 0.574 0.235
Mg 0.041 0.932 0.323
Mg 0.443 0.146 0.360
Mg 0.107 0.956 0.150
Mg 0.983 0.816 0.699
Mg 0.294 0.172 0.759
Mg 0.576 0.543 0.846
Mg 0.927 0.836 0.843
Mg 0.661 0.502 0.693
V 0.072 0.443 0.992
V 0.488 0.048 0.990
V 0.549 0.469 0.994
V 0.303 0.655 0.516
V 0.345 0.050 0.522
V 0.751 0.658 0.517
V 0.790 0.060 0.523
V 0.054 0.045 0.988
Se 0.005 0.295 0.365
Se 0.422 0.549 0.307
S 0.482 0.291 0.458
S 0.489 0.799 0.440
S 0.982 0.790 0.448
S 0.863 0.310 0.064
S 0.858 0.825 0.041
S 0.362 0.814 0.054
S 0.819 0.838 0.139
S 0.114 0.188 0.226
S 0.972 0.281 0.469
S 0.351 0.311 0.066
S 0.723 0.932 0.277
S 0.221 0.684 0.928
S 0.233 0.189 0.912
S 0.732 0.176 0.921
S 0.110 0.927 0.590
S 0.126 0.427 0.567
S 0.613 0.423 0.583
S 0.309 0.793 0.759
S 0.068 0.436 0.664
S 0.432 0.570 0.200
S 0.929 0.524 0.789
S 0.714 0.690 0.933
S 0.610 0.907 0.599
S 0.674 0.149 0.757
Mg has 4 to 6 Se/S at 2.39–2.94 Å; V has 6 S at 2.28–2.53 Å; S–S contacts of 2.06–2.08 Å; Se–S contacts of 2.21–2.27 Å; V–V contacts of 2.65–2.88 Å.
Volume 18.36 Å³/atom. Energy +2.6 meV/atom.
By those neighbours, the Mg polyhedra share corners, edges and faces with one another and form sheets; the V polyhedra share edges with one another and form sheets. All the bonds between cations and anions together form a three-dimensional network.

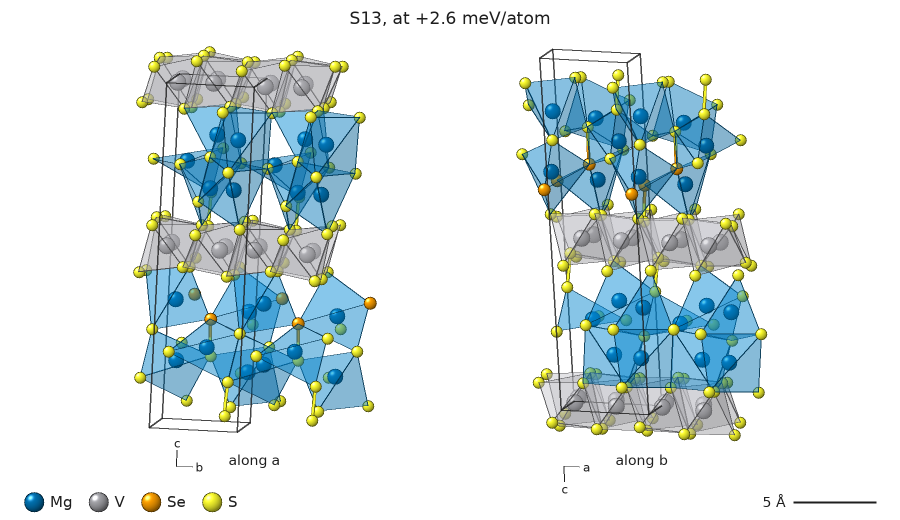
S13, at +2.6 meV/atom, seen along a (left) and along b (right), with its conventional cell outlined. Polyhedra are drawn round Mg and V.

S14, with 44 atoms in the cell that was calculated:
P1; a 6.659, b 6.668, c 21.342, α 88.8, β 88.5, γ 60.3
Mg 0.177 0.342 0.185
Mg 0.567 0.607 0.231
Mg 0.965 0.691 0.320
Mg 0.187 0.092 0.357
Mg 0.911 0.956 0.148
Mg 0.888 0.283 0.703
Mg 0.178 0.646 0.788
Mg 0.454 0.013 0.842
Mg 0.760 0.416 0.853
Mg 0.546 0.905 0.684
V 0.394 0.563 0.992
V 0.998 0.553 0.988
V 0.411 0.082 0.995
V 0.728 0.481 0.510
V 0.128 0.034 0.517
V 0.719 0.943 0.509
V 0.124 0.494 0.514
V 0.992 0.994 0.988
Se 0.572 0.071 0.303
Se 0.508 0.311 0.667
S 0.339 0.662 0.460
S 0.844 0.162 0.442
S 0.854 0.649 0.436
S 0.275 0.874 0.062
S 0.786 0.377 0.041
S 0.774 0.874 0.052
S 0.316 0.678 0.362
S 0.822 0.358 0.139
S 0.180 0.687 0.220
S 0.935 0.363 0.280
S 0.347 0.157 0.453
S 0.269 0.388 0.066
S 0.625 0.213 0.936
S 0.129 0.712 0.911
S 0.112 0.223 0.920
S 0.997 0.327 0.590
S 0.503 0.818 0.574
S 0.508 0.316 0.561
S 0.219 0.974 0.756
S 0.551 0.981 0.202
S 0.545 0.289 0.792
S 0.614 0.724 0.931
S 0.006 0.814 0.582
S 0.831 0.630 0.762
Mg has 4 or 5 Se/S at 2.37–2.84 Å (uncounted ones from 2.92); V has 6 S at 2.29–2.55 Å; S–S contacts of 2.09 Å; Se–S contacts of 2.26 Å; V–V contacts of 2.68–2.87 Å.
Volume 18.69 Å³/atom. Energy +2.6 meV/atom.
By those neighbours, the Mg polyhedra share corners and edges with one another and form sheets; the V polyhedra share edges with one another and form sheets. All the bonds between cations and anions together form a three-dimensional network.

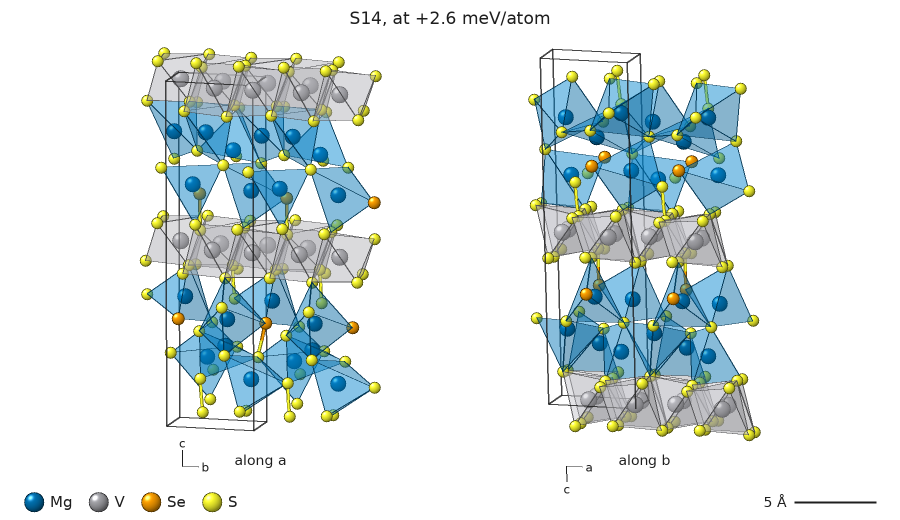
S14, at +2.6 meV/atom, seen along a (left) and along b (right), with its conventional cell outlined. Polyhedra are drawn round Mg and V.

S15, with 44 atoms in the cell that was calculated:
P1; a 6.648, b 6.670, c 21.262, α 87.4, β 87.9, γ 60.4
Mg 0.660 0.835 0.816
Mg 0.479 0.437 0.747
Mg 0.292 0.037 0.683
Mg 0.894 0.791 0.640
Mg 0.053 0.090 0.855
Mg 0.704 0.143 0.296
Mg 0.349 0.821 0.216
Mg 0.997 0.531 0.162
Mg 0.591 0.233 0.148
Mg 0.067 0.463 0.317
V 0.445 0.602 0.009
V 0.457 0.998 0.013
V 0.927 0.586 0.007
V 0.511 0.266 0.489
V 0.961 0.868 0.482
V 0.052 0.273 0.490
V 0.497 0.874 0.485
V 0.013 0.003 0.013
Se 0.900 0.418 0.700
Se 0.052 0.456 0.796
S 0.332 0.652 0.540
S 0.830 0.148 0.557
S 0.341 0.137 0.564
S 0.135 0.724 0.939
S 0.633 0.215 0.958
S 0.136 0.225 0.949
S 0.302 0.685 0.638
S 0.649 0.186 0.859
S 0.319 0.819 0.783
S 0.634 0.052 0.715
S 0.835 0.644 0.545
S 0.622 0.732 0.935
S 0.795 0.367 0.065
S 0.295 0.864 0.090
S 0.784 0.880 0.082
S 0.667 0.004 0.408
S 0.177 0.496 0.425
S 0.678 0.489 0.438
S 0.008 0.792 0.245
S 0.686 0.489 0.340
S 0.704 0.453 0.211
S 0.283 0.380 0.070
S 0.181 0.993 0.416
S 0.353 0.178 0.239
Mg has 4 to 6 Se/S at 2.36–2.93 Å (uncounted ones from 3.01); V has 6 S at 2.29–2.55 Å; S–S contacts of 2.08–2.10 Å; V–V contacts of 2.67–2.86 Å; Se–Se contacts of 2.38 Å.
Volume 18.60 Å³/atom. Energy +2.6 meV/atom.
By those neighbours, the Mg polyhedra share corners and edges with one another and form sheets; the V polyhedra share edges with one another and form sheets. All the bonds between cations and anions together form a three-dimensional network.

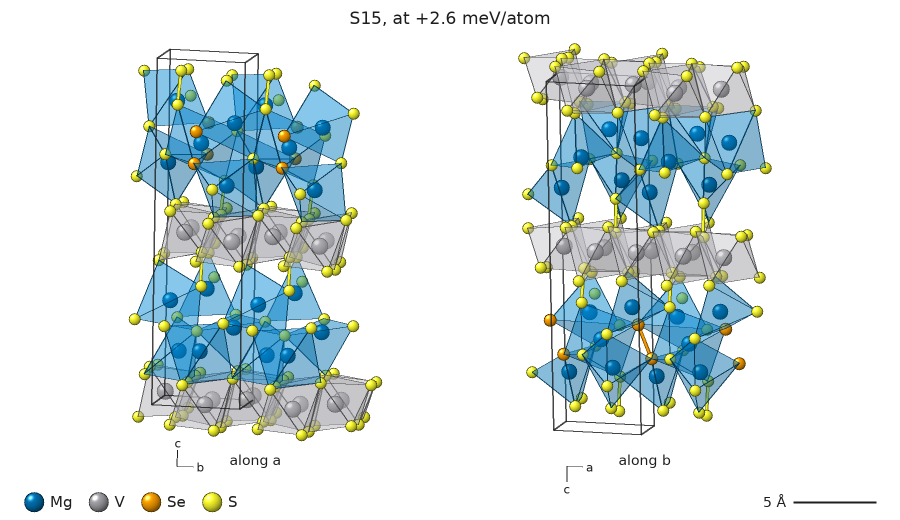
S15, at +2.6 meV/atom, seen along a (left) and along b (right), with its conventional cell outlined. Polyhedra are drawn round Mg and V.

S16, with 44 atoms in the cell that was calculated:
P1; a 6.632, b 6.642, c 21.320, α 83.2, β 83.5, γ 60.3
Mg 0.478 0.187 0.185
Mg 0.784 0.572 0.239
Mg 0.039 0.944 0.324
Mg 0.428 0.155 0.358
Mg 0.111 0.954 0.151
Mg 0.959 0.827 0.695
Mg 0.288 0.192 0.761
Mg 0.581 0.537 0.847
Mg 0.926 0.839 0.842
Mg 0.669 0.495 0.690
V 0.074 0.441 0.992
V 0.490 0.046 0.989
V 0.552 0.468 0.994
V 0.306 0.655 0.513
V 0.349 0.050 0.519
V 0.755 0.659 0.514
V 0.795 0.060 0.520
V 0.058 0.042 0.988
Se 0.418 0.553 0.307
Se 0.302 0.803 0.757
S 0.485 0.291 0.455
S 0.490 0.800 0.438
S 0.986 0.789 0.445
S 0.867 0.308 0.064
S 0.861 0.823 0.041
S 0.365 0.813 0.054
S 0.011 0.287 0.367
S 0.822 0.837 0.139
S 0.118 0.188 0.227
S 0.977 0.281 0.465
S 0.355 0.310 0.066
S 0.724 0.934 0.278
S 0.223 0.680 0.929
S 0.234 0.188 0.911
S 0.734 0.173 0.921
S 0.114 0.928 0.587
S 0.129 0.428 0.564
S 0.619 0.423 0.579
S 0.070 0.437 0.661
S 0.438 0.570 0.200
S 0.920 0.535 0.787
S 0.717 0.688 0.933
S 0.616 0.908 0.596
S 0.671 0.157 0.757
Mg has 4 to 6 Se/S at 2.40–2.91 Å; V has 6 S at 2.29–2.53 Å; S–S contacts of 2.06–2.08 Å; Se–S contacts of 2.27 Å; V–V contacts of 2.66–2.88 Å.
Volume 18.37 Å³/atom. Energy +2.7 meV/atom.
By those neighbours, the Mg polyhedra share corners, edges and faces with one another and form sheets; the V polyhedra share edges with one another and form sheets. All the bonds between cations and anions together form a three-dimensional network.

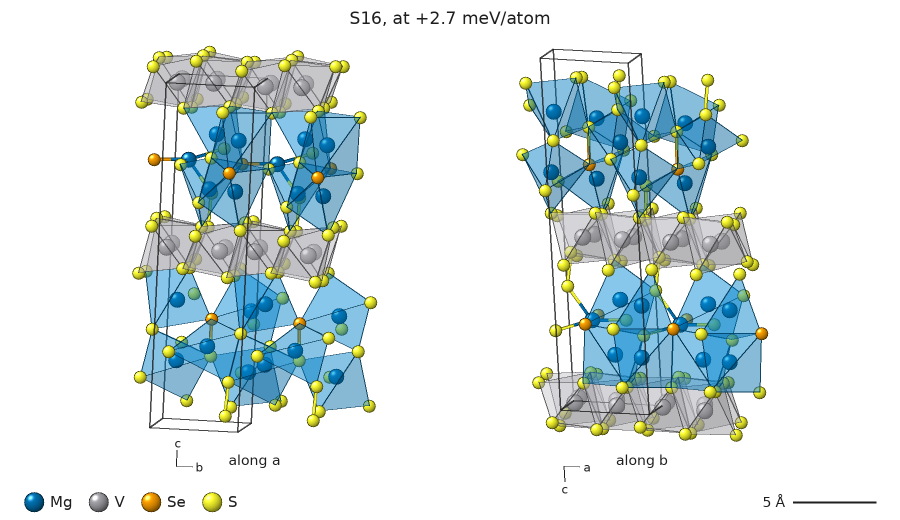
S16, at +2.7 meV/atom, seen along a (left) and along b (right), with its conventional cell outlined. Polyhedra are drawn round Mg and V where four to nine neighbours enclose it.

S17, with 44 atoms in the cell that was calculated:
P1; a 6.618, b 6.641, c 21.376, α 82.9, β 83.3, γ 60.3
Mg 0.476 0.191 0.185
Mg 0.781 0.575 0.239
Mg 0.037 0.947 0.323
Mg 0.426 0.156 0.358
Mg 0.109 0.959 0.150
Mg 0.991 0.809 0.697
Mg 0.298 0.166 0.756
Mg 0.574 0.554 0.849
Mg 0.927 0.831 0.843
Mg 0.675 0.492 0.700
V 0.073 0.448 0.992
V 0.487 0.054 0.990
V 0.546 0.472 0.994
V 0.297 0.654 0.512
V 0.346 0.046 0.518
V 0.755 0.660 0.513
V 0.797 0.048 0.519
V 0.052 0.052 0.988
Se 0.415 0.555 0.307
Se 0.614 0.416 0.584
S 0.483 0.288 0.456
S 0.487 0.797 0.437
S 0.982 0.787 0.443
S 0.863 0.315 0.064
S 0.858 0.829 0.042
S 0.361 0.818 0.054
S 0.008 0.287 0.367
S 0.820 0.841 0.140
S 0.114 0.191 0.227
S 0.972 0.279 0.465
S 0.351 0.315 0.067
S 0.720 0.937 0.278
S 0.217 0.691 0.929
S 0.231 0.195 0.912
S 0.729 0.181 0.921
S 0.112 0.922 0.587
S 0.126 0.422 0.564
S 0.311 0.787 0.760
S 0.074 0.431 0.661
S 0.435 0.573 0.200
S 0.930 0.516 0.788
S 0.713 0.696 0.933
S 0.613 0.903 0.595
S 0.681 0.134 0.756
Mg has 4 to 6 Se/S at 2.40–2.84 Å; V has 6 Se/S at 2.28–2.62 Å; S–S contacts of 2.06–2.08 Å; Se–S contacts of 2.27 Å; V–V contacts of 2.65–2.89 Å.
Volume 18.36 Å³/atom. Energy +2.9 meV/atom.
By those neighbours, the Mg polyhedra share corners, edges and faces with one another and form sheets; the V polyhedra share edges with one another and form sheets. All the bonds between cations and anions together form a three-dimensional network.

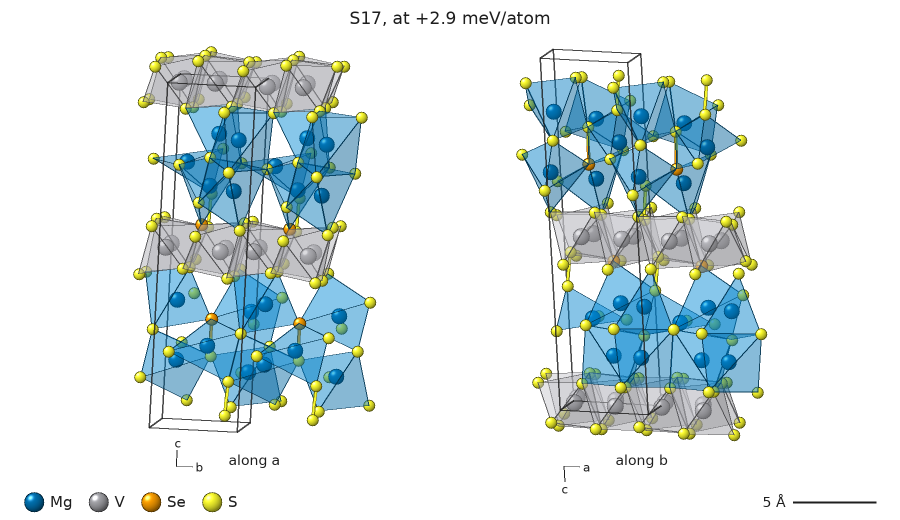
S17, at +2.9 meV/atom, seen along a (left) and along b (right), with its conventional cell outlined. Polyhedra are drawn round Mg and V.

S18, with 44 atoms in the cell that was calculated:
P1; a 6.645, b 6.649, c 22.072, α 91.4, β 90.1, γ 119.9
Mg 0.154 0.531 0.662
Mg 0.785 0.842 0.719
Mg 0.150 0.617 0.818
Mg 0.540 0.393 0.858
Mg 0.472 0.204 0.694
Mg 0.545 0.895 0.138
Mg 0.337 0.456 0.282
Mg 0.662 0.094 0.307
Mg 0.017 0.769 0.341
Mg 0.949 0.708 0.190
V 0.013 0.953 0.503
V 0.965 0.352 0.498
V 0.466 0.951 0.503
V 0.416 0.342 0.499
V 0.520 0.459 0.002
V 0.469 0.864 0.996
V 0.968 0.457 0.002
V 0.930 0.854 0.998
Se 0.109 0.221 0.847
Se 0.305 0.090 0.154
S 0.131 0.240 0.950
S 0.638 0.733 0.925
S 0.134 0.739 0.930
S 0.304 0.079 0.576
S 0.799 0.567 0.549
S 0.304 0.578 0.559
S 0.796 0.551 0.642
S 0.124 0.214 0.718
S 0.776 0.517 0.773
S 0.637 0.229 0.941
S 0.801 0.068 0.568
S 0.421 0.842 0.734
S 0.625 0.731 0.453
S 0.127 0.217 0.426
S 0.630 0.232 0.432
S 0.810 0.589 0.076
S 0.306 0.078 0.050
S 0.813 0.086 0.058
S 0.636 0.746 0.359
S 0.650 0.783 0.227
S 0.301 0.080 0.283
S 0.129 0.722 0.443
S 0.302 0.569 0.067
S 0.975 0.459 0.269
Mg has 4 or 5 Se/S at 2.34–2.77 Å; V has 6 S at 2.29–2.52 Å; Se–S contacts of 2.29 Å; S–S contacts of 2.07 Å; V–V contacts of 2.64–2.88 Å.
Volume 19.20 Å³/atom. Energy +2.9 meV/atom.
By those neighbours, the Mg polyhedra share corners and edges with one another and form sheets; the V polyhedra share edges with one another and form sheets. All the bonds between cations and anions together form a three-dimensional network.

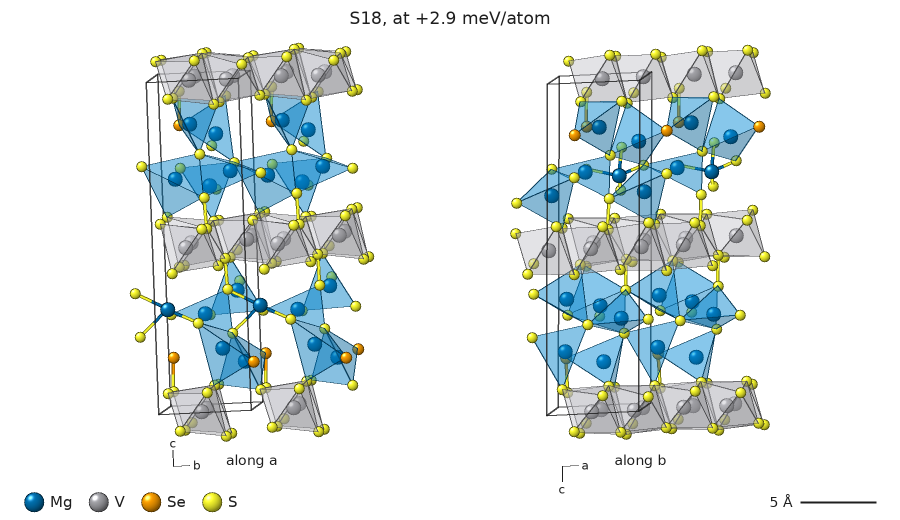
S18, at +2.9 meV/atom, seen along a (left) and along b (right), with its conventional cell outlined. Polyhedra are drawn round Mg and V where four to nine neighbours enclose it.

S19, with 44 atoms in the cell that was calculated:
P1; a 6.659, b 6.660, c 21.319, α 92.1, β 90.1, γ 119.9
Mg 0.822 0.510 0.185
Mg 0.434 0.861 0.230
Mg 0.044 0.395 0.324
Mg 0.808 0.761 0.356
Mg 0.087 0.161 0.150
Mg 0.130 0.711 0.705
Mg 0.826 0.085 0.788
Mg 0.533 0.448 0.841
Mg 0.231 0.854 0.854
Mg 0.465 0.330 0.683
V 0.599 0.035 0.993
V 0.996 0.462 0.989
V 0.580 0.547 0.995
V 0.292 0.878 0.511
V 0.897 0.891 0.514
V 0.303 0.340 0.509
V 0.897 0.434 0.517
V 0.998 0.026 0.988
Se 0.430 0.396 0.303
Se 0.510 0.737 0.667
S 0.680 0.051 0.461
S 0.165 0.031 0.435
S 0.178 0.546 0.442
S 0.727 0.874 0.067
S 0.208 0.851 0.042
S 0.219 0.365 0.053
S 0.693 0.059 0.363
S 0.175 0.846 0.139
S 0.821 0.168 0.222
S 0.067 0.740 0.280
S 0.675 0.535 0.452
S 0.717 0.357 0.064
S 0.378 0.181 0.932
S 0.863 0.167 0.912
S 0.878 0.679 0.921
S 0.025 0.739 0.591
S 0.514 0.723 0.561
S 0.521 0.229 0.574
S 0.179 0.072 0.763
S 0.450 0.501 0.203
S 0.457 0.730 0.793
S 0.365 0.669 0.936
S 0.018 0.226 0.582
S 0.792 0.414 0.757
Mg has 4 or 5 Se/S at 2.37–2.88 Å; V has 6 S at 2.30–2.54 Å; S–S contacts of 2.08–2.09 Å; Se–S contacts of 2.26 Å; V–V contacts of 2.68–2.87 Å.
Volume 18.61 Å³/atom. Energy +3.0 meV/atom.
By those neighbours, the Mg polyhedra share corners and edges with one another and form sheets; the V polyhedra share edges with one another and form sheets. All the bonds between cations and anions together form a three-dimensional network.

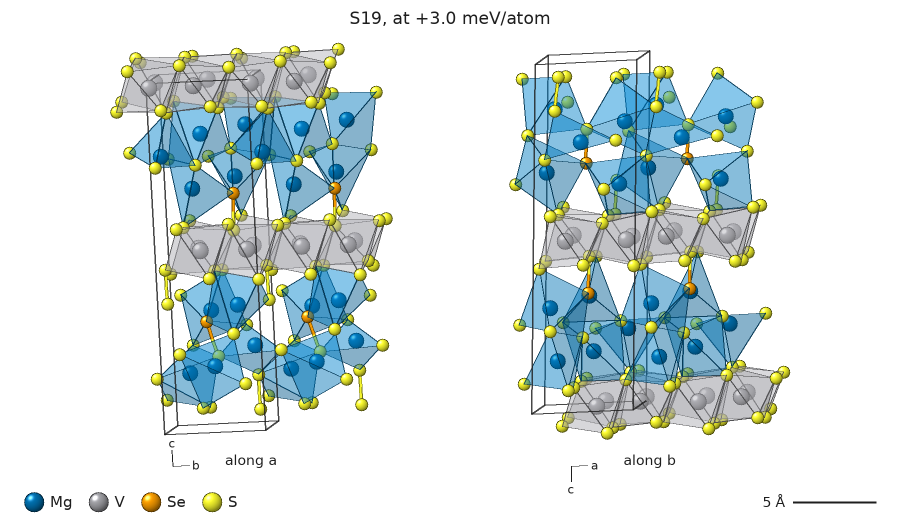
S19, at +3.0 meV/atom, seen along a (left) and along b (right), with its conventional cell outlined. Polyhedra are drawn round Mg and V.

S20, with 44 atoms in the cell that was calculated:
P1; a 6.624, b 6.632, c 21.371, α 83.1, β 83.8, γ 60.3
Mg 0.471 0.196 0.188
Mg 0.783 0.557 0.254
Mg 0.032 0.942 0.326
Mg 0.420 0.152 0.360
Mg 0.125 0.959 0.149
Mg 0.981 0.816 0.698
Mg 0.294 0.172 0.757
Mg 0.579 0.543 0.845
Mg 0.928 0.835 0.842
Mg 0.659 0.501 0.692
V 0.080 0.443 0.990
V 0.496 0.046 0.988
V 0.555 0.466 0.993
V 0.296 0.656 0.515
V 0.338 0.052 0.520
V 0.744 0.662 0.515
V 0.783 0.061 0.521
V 0.062 0.043 0.986
Se 0.828 0.827 0.144
Se 0.405 0.550 0.309
S 0.472 0.294 0.456
S 0.477 0.802 0.439
S 0.973 0.792 0.447
S 0.873 0.308 0.062
S 0.868 0.822 0.039
S 0.371 0.812 0.053
S 0.001 0.287 0.369
S 0.118 0.184 0.230
S 0.963 0.284 0.466
S 0.359 0.309 0.065
S 0.716 0.933 0.282
S 0.226 0.683 0.927
S 0.238 0.188 0.910
S 0.736 0.176 0.920
S 0.105 0.929 0.588
S 0.119 0.429 0.565
S 0.609 0.424 0.581
S 0.310 0.792 0.758
S 0.064 0.437 0.662
S 0.445 0.570 0.202
S 0.931 0.523 0.788
S 0.718 0.689 0.932
S 0.605 0.908 0.597
S 0.675 0.148 0.756
Mg has 4 to 6 Se/S at 2.40–2.93 Å; V has 6 S at 2.29–2.53 Å; Se–S contacts of 2.22–2.27 Å; S–S contacts of 2.06–2.08 Å; V–V contacts of 2.65–2.89 Å.
Volume 18.36 Å³/atom. Energy +3.1 meV/atom.
By those neighbours, the Mg polyhedra share corners, edges and faces with one another and form sheets; the V polyhedra share edges with one another and form sheets. All the bonds between cations and anions together form a three-dimensional network.

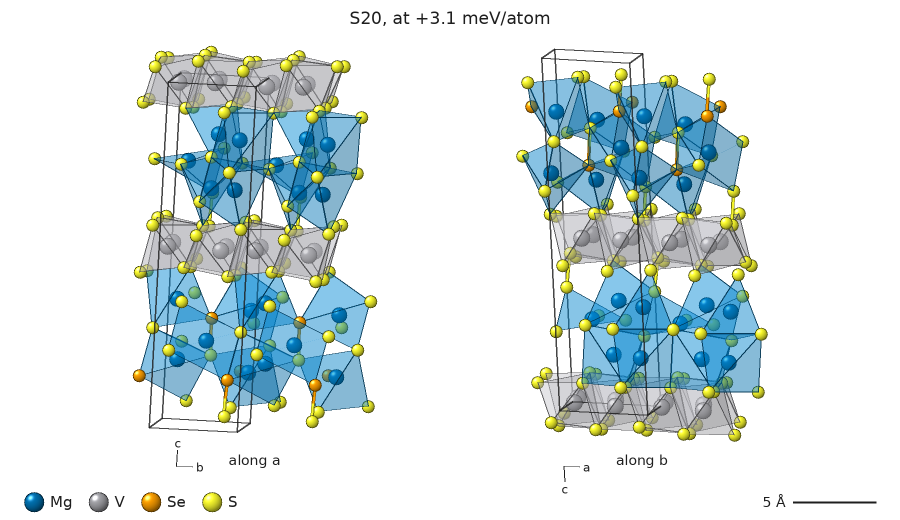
S20, at +3.1 meV/atom, seen along a (left) and along b (right), with its conventional cell outlined. Polyhedra are drawn round Mg and V.

S21, with 44 atoms in the cell that was calculated:
P1; a 6.608, b 6.622, c 21.936, α 94.6, β 90.4, γ 119.7
Mg 0.523 0.861 0.138
Mg 0.314 0.434 0.281
Mg 0.642 0.080 0.310
Mg 0.002 0.762 0.344
Mg 0.938 0.695 0.194
Mg 0.172 0.563 0.666
Mg 0.805 0.896 0.760
Mg 0.130 0.537 0.815
Mg 0.473 0.223 0.840
Mg 0.475 0.228 0.695
V 0.478 0.393 0.000
V 0.429 0.799 0.994
V 0.922 0.394 0.000
V 0.882 0.785 0.996
V 0.015 0.979 0.507
V 0.968 0.378 0.501
V 0.473 0.980 0.507
V 0.423 0.366 0.502
Se 0.281 0.060 0.152
Se 0.808 0.607 0.655
S 0.621 0.743 0.455
S 0.121 0.224 0.429
S 0.624 0.238 0.434
S 0.777 0.545 0.076
S 0.269 0.025 0.048
S 0.778 0.036 0.057
S 0.619 0.739 0.361
S 0.622 0.755 0.228
S 0.273 0.054 0.284
S 0.126 0.732 0.446
S 0.267 0.521 0.065
S 0.949 0.435 0.270
S 0.079 0.162 0.949
S 0.579 0.639 0.922
S 0.083 0.657 0.928
S 0.316 0.120 0.581
S 0.810 0.609 0.553
S 0.318 0.618 0.564
S 0.080 0.167 0.855
S 0.132 0.257 0.725
S 0.764 0.520 0.783
S 0.584 0.148 0.937
S 0.815 0.113 0.573
S 0.424 0.888 0.755
Mg has 4 or 5 Se/S at 2.35–2.90 Å (uncounted ones from 2.93); V has 6 S at 2.29–2.53 Å; S–S contacts of 2.07–2.08 Å; Se–S contacts of 2.23–2.26 Å; V–V contacts of 2.65–2.87 Å.
Volume 18.86 Å³/atom. Energy +3.2 meV/atom.

S22, with 44 atoms in the cell that was calculated:
P1; a 6.634, b 6.642, c 21.340, α 82.7, β 83.2, γ 60.3
Mg 0.471 0.168 0.186
Mg 0.778 0.554 0.261
Mg 0.046 0.930 0.323
Mg 0.419 0.176 0.357
Mg 0.086 0.972 0.147
Mg 0.971 0.822 0.696
Mg 0.281 0.177 0.758
Mg 0.567 0.537 0.842
Mg 0.912 0.840 0.840
Mg 0.650 0.509 0.689
V 0.072 0.431 0.987
V 0.477 0.041 0.986
V 0.536 0.467 0.991
V 0.293 0.661 0.513
V 0.336 0.058 0.518
V 0.741 0.667 0.513
V 0.783 0.064 0.519
V 0.054 0.038 0.983
Se 0.853 0.814 0.040
Se 0.436 0.567 0.198
S 0.472 0.300 0.455
S 0.476 0.810 0.437
S 0.973 0.796 0.444
S 0.858 0.302 0.059
S 0.353 0.808 0.052
S 0.005 0.283 0.366
S 0.818 0.824 0.145
S 0.105 0.184 0.227
S 0.402 0.553 0.306
S 0.962 0.289 0.464
S 0.346 0.300 0.063
S 0.714 0.934 0.282
S 0.212 0.678 0.924
S 0.228 0.183 0.906
S 0.724 0.172 0.919
S 0.101 0.934 0.586
S 0.115 0.433 0.563
S 0.606 0.429 0.578
S 0.297 0.798 0.756
S 0.057 0.441 0.660
S 0.915 0.531 0.786
S 0.708 0.683 0.930
S 0.601 0.912 0.595
S 0.662 0.156 0.754
Mg has 4 to 6 Se/S at 2.40–2.92 Å (uncounted ones from 2.95); V has 6 Se/S at 2.29–2.57 Å; S–S contacts of 2.07–2.08 Å; Se–S contacts of 2.22–2.27 Å; V–V contacts of 2.65–2.82 Å.
Volume 18.38 Å³/atom. Energy +3.2 meV/atom.

S23, with 44 atoms in the cell that was calculated:
P1; a 6.643, b 6.648, c 21.997, α 90.1, β 93.1, γ 119.7
Mg 0.141 0.507 0.860
Mg 0.549 0.696 0.715
Mg 0.908 0.369 0.690
Mg 0.228 0.013 0.657
Mg 0.321 0.100 0.809
Mg 0.565 0.964 0.355
Mg 0.087 0.204 0.229
Mg 0.455 0.898 0.189
Mg 0.766 0.538 0.157
Mg 0.748 0.546 0.305
V 0.596 0.539 0.996
V 0.187 0.592 0.002
V 0.595 0.095 0.996
V 0.203 0.132 0.001
V 0.027 0.003 0.494
V 0.623 0.054 0.500
V 0.027 0.558 0.494
V 0.637 0.600 0.498
Se 0.941 0.744 0.843
Se 0.090 0.587 0.239
S 0.252 0.396 0.543
S 0.772 0.895 0.571
S 0.760 0.397 0.566
S 0.454 0.246 0.922
S 0.969 0.753 0.948
S 0.961 0.245 0.941
S 0.249 0.392 0.637
S 0.232 0.389 0.770
S 0.924 0.731 0.714
S 0.265 0.895 0.555
S 0.476 0.755 0.932
S 0.550 0.060 0.728
S 0.819 0.932 0.047
S 0.339 0.431 0.073
S 0.327 0.934 0.069
S 0.888 0.710 0.419
S 0.404 0.218 0.446
S 0.394 0.709 0.438
S 0.806 0.926 0.141
S 0.401 0.218 0.351
S 0.740 0.894 0.273
S 0.468 0.259 0.217
S 0.831 0.430 0.058
S 0.906 0.218 0.429
Mg has 4 or 5 Se/S at 2.35–2.88 Å; V has 6 S at 2.29–2.52 Å; S–S contacts of 2.07–2.09 Å; Se–S contacts of 2.30 Å; V–V contacts of 2.65–2.88 Å.
Volume 19.13 Å³/atom. Energy +3.2 meV/atom.

The lowest state's formation energy from the elements is -1.197 eV per atom. It lies at +113.4 meV/atom against the lowest mixture of the competing phases that were tried. At 0 K in this potential, Mg5V4SeS12 is unstable against decomposition into VS4, MgS, V5S8 and Se. In this potential, at 100, 200, 300, 450 and 600 K Mg5V4SeS12 is unstable, and would split into MgS, Se, V5S8 and VS4; at 750 K it is unstable, and would split into MgS, V5S8, VS4 and Se8 gas; at 900 K it is unstable, and would split into MgS, V5S8, S8 gas and Se8 gas.
